# The electronic structure of Na4Tl2Zn12Ag3Hg3Au36, state by state (part 2 of 3)

The nominal charges in Na4Tl2Zn12Ag3Hg3Au36 are Na +1, Tl +1, Zn +2, Ag +1, Hg +1 and Au -1. A search with a learned interatomic potential found its low states, of which a few were chosen to stand for the rest. The states were relaxed in DFT (VASP 6.6.1, r²SCAN+rVV10, PAW, a cutoff of 600 eV, no spin-orbit coupling and no U), keeping their symmetry. They were picked by the potential's energies, as the lowest states of the close polymorphs and of some unlike ones, with samples of the orderings, so some low states are left out. The relaxations used a coarser k-mesh than the final energies and bands. Spins started parallel, and the later steps and final energies were run without spin, so other magnetic orders weren't tried here. A structure is given by its space group, its conventional cell in Å and degrees, and one atom of each site, with its Wyckoff position and fractional coordinates. Wave vectors and meshes refer to the primitive cell that was calculated, which isn't always the one printed. An atom's neighbours are those within 1.2 times the distance of its nearest, with each distance scaled by the two atoms' covalent radii, and any within the sum of those radii.

F2-435, an ordering of polymorph F2, has 60 atoms in the cell that was calculated.
Its relaxation, from the learned potential's structure, with the volume in Å³/atom, the pressure in GPa, the largest force in eV/Å and the energy in meV/atom above the last step's:
16.771 +2.60 1.323 +65.75
16.774 +1.96 0.916 +31.81
16.774 +2.00 0.924 +31.81
16.856 +1.30 0.543 +12.39
16.957 +0.81 0.243 +2.90
17.096 +0.27 0.075 +0.31
17.149 +0.05 0.048 +0.16
17.173 -0.11 0.025 +0.12
17.168 -0.21 0.029 +0.07
17.122 +0.12 0.027 +0.02
17.132 +0.12 0.011 0.00
17.155 -0.06 0.013 0.00
The relaxation didn't finish. Its last structure:
P1; a 9.631, b 10.623, c 10.637, α 83.0, β 80.2, γ 74.3
Na 0.722 0.059 0.736
Na 0.389 0.723 0.071
Na 0.882 0.238 0.577
Na 0.107 0.764 0.424
Tl 0.947 0.581 0.587
Tl 0.613 0.254 0.922
Zn 0.046 0.884 0.890
Zn 0.624 0.775 0.445
Zn 0.885 0.717 0.052
Zn 0.448 0.604 0.615
Zn 0.714 0.554 0.219
Zn 0.282 0.436 0.785
Zn 0.550 0.387 0.392
Zn 0.116 0.268 0.955
Zn 0.386 0.219 0.559
Zn 0.949 0.093 0.130
Zn 0.216 0.050 0.722
Zn 0.648 0.181 0.208
Ag 0.775 0.426 0.765
Ag 0.448 0.090 0.095
Ag 0.054 0.390 0.397
Hg 0.548 0.899 0.909
Hg 0.220 0.561 0.241
Hg 0.279 0.920 0.256
Au 0.889 0.666 0.312
Au 0.773 0.984 0.017
Au 0.809 0.869 0.546
Au 0.857 0.783 0.808
Au 0.164 0.679 0.689
Au 0.502 0.973 0.637
Au 0.714 0.509 0.483
Au 0.613 0.812 0.177
Au 0.639 0.700 0.700
Au 0.692 0.614 0.972
Au 0.994 0.507 0.861
Au 0.332 0.808 0.806
Au 0.553 0.342 0.651
Au 0.446 0.647 0.348
Au 0.475 0.537 0.866
Au 0.532 0.444 0.140
Au 0.831 0.334 0.029
Au 0.171 0.634 0.966
Au 0.380 0.173 0.819
Au 0.282 0.477 0.514
Au 0.310 0.364 0.035
Au 0.364 0.284 0.304
Au 0.793 0.943 0.286
Au 0.001 0.467 0.137
Au 0.216 0.008 0.989
Au 0.114 0.310 0.684
Au 0.146 0.197 0.202
Au 0.192 0.128 0.479
Au 0.488 0.013 0.357
Au 0.830 0.305 0.302
Au 0.066 0.828 0.145
Au 0.952 0.143 0.849
Au 0.982 0.046 0.387
Au 0.027 0.951 0.643
Au 0.330 0.846 0.524
Au 0.665 0.141 0.472
Na has 9 Au at 2.89–3.20 Å; Tl has 8 or 9 Au at 2.90–3.23 Å; Zn has 8 to 10 Au at 2.61–3.13 Å; Ag has 8 or 9 Au at 2.83–3.19 Å; Hg has 9 Au at 2.88–3.29 Å; Au–Au contacts of 2.77–3.14 Å.
By those neighbours, the Na polyhedra share edges and faces with one another and form isolated groups; no two Tl share an anion; the Zn polyhedra share corners, edges and faces with one another and form sheets; the Ag polyhedra share edges with one another and form isolated groups; the Hg polyhedra share edges with one another and form isolated groups. All the bonds between cations and anions together form a three-dimensional network.

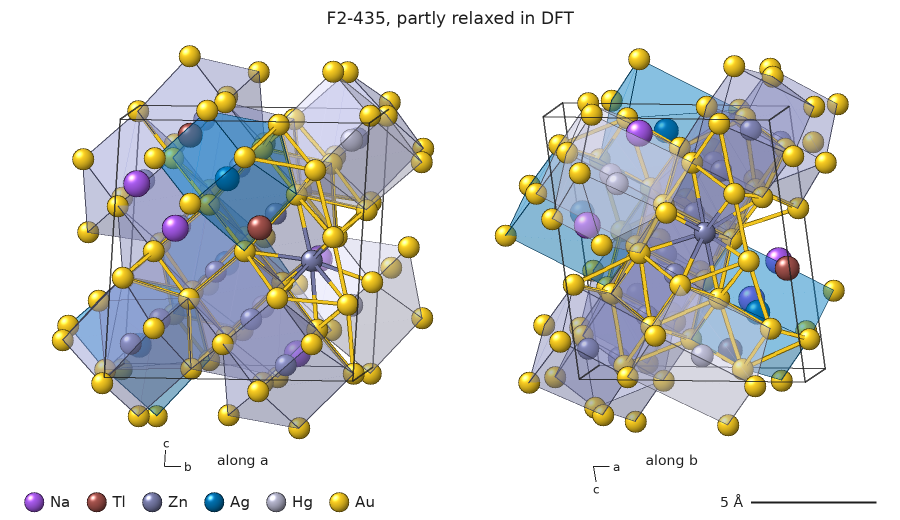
F2-435, partly relaxed in DFT, seen along a (left) and along b (right), with its conventional cell outlined. Polyhedra are drawn round Zn, Ag and Hg where four to nine neighbours enclose it, and the bonds of Na and Tl are left out.

Volume 17.15 Å³/atom. Energy +9.2 meV/atom above DFT's lowest, where the learned potential had +6.1 above its own lowest of these.
On the final k-mesh, 4×3×4, the largest force is 0.083 eV/Å.
It is a metal, with 0.255 states per eV and atom at the Fermi level, whose weight in the atoms' spheres is 39% Au d, 20% Au p, 14% Au s, 7% Zn p and 4% Zn s.
The relaxation and the bands in r²SCAN+rVV10 took 34889 s on 16 CPU cores (AMD EPYC), not counting earlier runs of it.
The density of states per eV and atom, smeared by 0.1 eV, against the energy in eV from the Fermi level. An orbital's share counts only what lies in the atoms' spheres. Energies with no states are left out. Columns: total, Au p, Au d, Zn d, Hg d, Ag d.
-8.0: 3.63 0.02 0.29 2.31 0.51 0.01
-7.8: 4.21 0.03 0.27 2.83 0.64 0.01
-7.6: 2.29 0.02 0.13 1.63 0.26 0.00
-7.4: 0.63 0.01 0.08 0.28 0.07 0.00
-7.2: 0.43 0.01 0.10 0.09 0.02 0.00
-7.0: 0.43 0.01 0.14 0.07 0.01 0.01
-6.8: 0.56 0.01 0.22 0.07 0.02 0.01
-6.6: 0.71 0.01 0.32 0.08 0.01 0.02
-6.4: 0.93 0.01 0.49 0.08 0.02 0.03
-6.2: 1.32 0.02 0.76 0.10 0.02 0.06
-6.0: 1.63 0.02 1.02 0.10 0.02 0.08
-5.8: 1.91 0.03 1.25 0.10 0.02 0.10
-5.6: 1.91 0.03 1.28 0.08 0.02 0.11
-5.4: 1.98 0.03 1.34 0.08 0.02 0.13
-5.2: 1.94 0.03 1.32 0.07 0.02 0.15
-5.0: 1.90 0.03 1.30 0.06 0.02 0.17
-4.8: 1.81 0.03 1.25 0.05 0.01 0.17
-4.6: 1.82 0.03 1.30 0.04 0.01 0.16
-4.4: 1.81 0.03 1.34 0.04 0.01 0.14
-4.2: 1.94 0.03 1.47 0.04 0.01 0.15
-4.0: 1.96 0.02 1.52 0.04 0.01 0.14
-3.8: 1.84 0.02 1.46 0.03 0.01 0.11
-3.6: 1.70 0.02 1.39 0.03 0.01 0.08
-3.4: 1.69 0.02 1.41 0.02 0.01 0.07
-3.2: 1.51 0.02 1.27 0.02 0.01 0.06
-3.0: 1.02 0.01 0.84 0.01 0.00 0.04
-2.8: 0.63 0.01 0.49 0.01 0.00 0.02
-2.6: 0.45 0.02 0.31 0.00 0.00 0.01
-2.4: 0.35 0.02 0.20 0.00 0.00 0.01
-2.2: 0.31 0.02 0.16 0.00 0.00 0.01
-2.0: 0.28 0.02 0.13 0.00 0.00 0.01
-1.8: 0.24 0.02 0.10 0.00 0.00 0.01
-1.6: 0.25 0.02 0.10 0.00 0.00 0.01
-1.4: 0.26 0.03 0.09 0.00 0.00 0.01
-1.2: 0.27 0.03 0.09 0.00 0.00 0.01
-1.0: 0.28 0.03 0.09 0.00 0.00 0.00
-0.8: 0.30 0.03 0.09 0.00 0.00 0.00
-0.6: 0.27 0.03 0.08 0.00 0.00 0.00
-0.4: 0.27 0.03 0.07 0.00 0.00 0.00
-0.2: 0.23 0.03 0.06 0.00 0.00 0.00
0.0: 0.26 0.03 0.07 0.00 0.00 0.00
0.2: 0.25 0.03 0.06 0.00 0.00 0.00
0.4: 0.23 0.03 0.05 0.00 0.00 0.00
0.6: 0.25 0.03 0.06 0.00 0.00 0.00
0.8: 0.24 0.03 0.05 0.00 0.00 0.00
1.0: 0.26 0.03 0.05 0.00 0.00 0.00
1.2: 0.27 0.03 0.05 0.00 0.00 0.00
1.4: 0.28 0.04 0.06 0.00 0.00 0.00
1.6: 0.27 0.03 0.05 0.00 0.00 0.00
1.8: 0.29 0.04 0.05 0.00 0.00 0.00
2.0: 0.27 0.04 0.05 0.00 0.00 0.00
2.2: 0.26 0.04 0.05 0.00 0.00 0.00
2.4: 0.27 0.03 0.04 0.00 0.00 0.00
2.6: 0.28 0.04 0.05 0.00 0.00 0.00
2.8: 0.27 0.04 0.04 0.00 0.00 0.00
3.0: 0.30 0.04 0.05 0.00 0.00 0.00
3.2: 0.32 0.04 0.05 0.01 0.00 0.00
3.4: 0.31 0.04 0.05 0.01 0.00 0.00
3.6: 0.29 0.04 0.04 0.00 0.00 0.00
3.8: 0.31 0.04 0.04 0.00 0.00 0.00
4.0: 0.33 0.04 0.05 0.01 0.00 0.00
4.2: 0.32 0.04 0.04 0.00 0.00 0.00
4.4: 0.31 0.04 0.04 0.00 0.00 0.00
4.6: 0.33 0.04 0.04 0.01 0.00 0.00
4.8: 0.32 0.04 0.04 0.01 0.00 0.00
5.0: 0.31 0.04 0.04 0.01 0.00 0.00
5.2: 0.34 0.05 0.04 0.01 0.00 0.00
5.4: 0.33 0.05 0.04 0.01 0.00 0.00
5.6: 0.35 0.05 0.04 0.01 0.00 0.00
5.8: 0.32 0.05 0.04 0.01 0.00 0.00
6.0: 0.30 0.05 0.03 0.01 0.00 0.00
6.2: 0.32 0.05 0.04 0.01 0.00 0.00
6.4: 0.33 0.05 0.04 0.01 0.00 0.00
6.6: 0.36 0.06 0.04 0.01 0.00 0.00

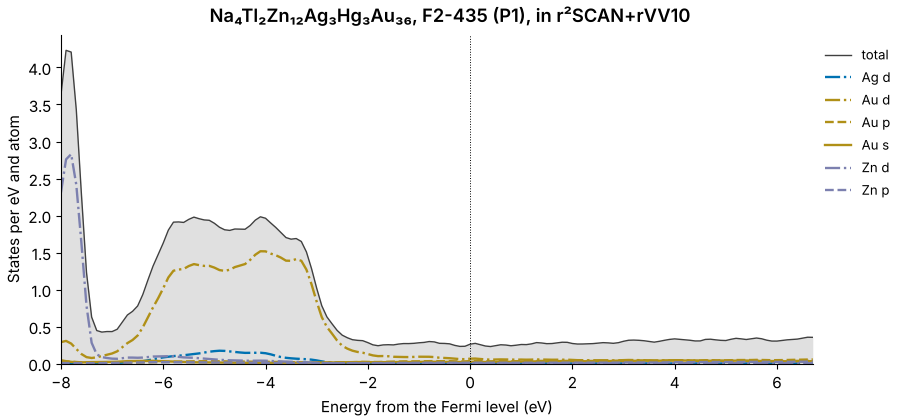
Density of states of F2-435, smeared by 0.1 eV. It is a metal. No bands along a path were calculated for this cell of 60 atoms.

F2-702, an ordering of polymorph F2, has 60 atoms in the cell that was calculated.
Relaxed:
P1; a 9.698, b 10.528, c 10.642, α 84.5, β 74.9, γ 79.9
Na 0.612 0.936 0.276
Na 0.387 0.072 0.734
Na 0.551 0.913 0.909
Na 0.945 0.594 0.611
Tl 0.292 0.249 0.942
Tl 0.781 0.741 0.425
Zn 0.946 0.110 0.120
Zn 0.385 0.553 0.223
Zn 0.116 0.935 0.283
Zn 0.553 0.383 0.394
Zn 0.273 0.779 0.450
Zn 0.716 0.213 0.565
Zn 0.446 0.615 0.620
Zn 0.879 0.047 0.731
Zn 0.616 0.451 0.790
Zn 0.053 0.884 0.900
Zn 0.920 0.557 0.209
Zn 0.781 0.281 0.954
Ag 0.452 0.095 0.114
Ag 0.219 0.238 0.573
Ag 0.341 0.805 0.814
Hg 0.048 0.407 0.415
Hg 0.719 0.751 0.080
Hg 0.117 0.422 0.766
Au 0.103 0.669 0.332
Au 0.225 0.985 0.020
Au 0.193 0.454 0.136
Au 0.142 0.183 0.222
Au 0.839 0.318 0.323
Au 0.503 0.364 0.038
Au 0.281 0.511 0.489
Au 0.395 0.829 0.188
Au 0.357 0.298 0.305
Au 0.308 0.025 0.383
Au 0.002 0.140 0.495
Au 0.666 0.199 0.198
Au 0.449 0.348 0.655
Au 0.536 0.650 0.361
Au 0.520 0.136 0.468
Au 0.470 0.864 0.548
Au 0.167 0.974 0.657
Au 0.833 0.035 0.361
Au 0.618 0.184 0.824
Au 0.710 0.478 0.534
Au 0.688 0.965 0.628
Au 0.642 0.701 0.714
Au 0.224 0.715 0.064
Au 0.993 0.859 0.527
Au 0.774 0.019 0.993
Au 0.885 0.317 0.694
Au 0.856 0.804 0.798
Au 0.814 0.527 0.879
Au 0.520 0.639 0.983
Au 0.163 0.695 0.693
Au 0.940 0.851 0.160
Au 0.047 0.145 0.859
Au 0.019 0.634 0.961
Au 0.978 0.355 0.049
Au 0.684 0.486 0.162
Au 0.334 0.526 0.861
Na has 8 or 9 Au at 2.85–3.21 Å; Tl has 9 Au at 2.96–3.21 Å; Zn has 7 to 10 Au at 2.62–3.13 Å; Ag has 8 or 9 Au at 2.76–3.22 Å; Hg has 9 Au at 2.80–3.24 Å; Au–Au contacts of 2.77–3.13 Å.
By those neighbours, the Na polyhedra share edges and faces with one another and form chains; no two Tl share an anion; the Zn polyhedra share corners, edges and faces with one another and form a three-dimensional network; the Ag polyhedra share corners and edges with one another and form chains; the Hg polyhedra share edges with one another and form isolated groups. All the bonds between cations and anions together form a three-dimensional network.
Volume 17.19 Å³/atom. Energy +15.8 meV/atom above DFT's lowest, where the learned potential had +12.6 above its own lowest of these.
On the final k-mesh, 4×3×4, the largest force is 0.078 eV/Å.
It is a metal, with 0.257 states per eV and atom at the Fermi level, whose weight in the atoms' spheres is 39% Au d, 20% Au p, 13% Au s, 7% Zn p and 4% Zn s.
The relaxation and the bands in r²SCAN+rVV10 took 24502 s on 16 CPU cores (AMD EPYC), not counting earlier runs of it.

F2-915, an ordering of polymorph F2, has 60 atoms in the cell that was calculated.
Relaxed:
P1; a 9.412, b 10.716, c 11.058, α 83.2, β 71.1, γ 83.6
Na 0.404 0.579 0.223
Na 0.536 0.408 0.391
Na 0.282 0.754 0.450
Na 0.120 0.422 0.771
Tl 0.409 0.564 0.611
Tl 0.807 0.284 0.906
Zn 0.307 0.245 0.948
Zn 0.035 0.374 0.385
Zn 0.950 0.083 0.105
Zn 0.437 0.116 0.132
Zn 0.131 0.905 0.273
Zn 0.614 0.958 0.293
Zn 0.728 0.269 0.555
Zn 0.782 0.796 0.445
Zn 0.526 0.878 0.916
Zn 0.900 0.071 0.763
Zn 0.945 0.623 0.593
Zn 0.870 0.557 0.234
Ag 0.397 0.031 0.746
Ag 0.621 0.447 0.760
Ag 0.040 0.887 0.924
Hg 0.241 0.227 0.580
Hg 0.715 0.716 0.064
Hg 0.334 0.773 0.803
Au 0.051 0.665 0.343
Au 0.269 0.004 0.022
Au 0.165 0.481 0.161
Au 0.129 0.155 0.232
Au 0.835 0.307 0.303
Au 0.491 0.360 0.043
Au 0.201 0.485 0.483
Au 0.437 0.860 0.181
Au 0.325 0.300 0.299
Au 0.311 0.025 0.384
Au 0.999 0.140 0.512
Au 0.649 0.196 0.203
Au 0.446 0.289 0.698
Au 0.609 0.701 0.337
Au 0.552 0.140 0.475
Au 0.492 0.878 0.536
Au 0.173 0.962 0.650
Au 0.852 0.032 0.358
Au 0.579 0.129 0.877
Au 0.755 0.528 0.484
Au 0.713 0.023 0.640
Au 0.654 0.721 0.682
Au 0.219 0.745 0.083
Au 0.987 0.867 0.529
Au 0.735 0.991 0.035
Au 0.921 0.372 0.634
Au 0.811 0.844 0.810
Au 0.829 0.567 0.837
Au 0.515 0.630 0.950
Au 0.094 0.708 0.728
Au 0.899 0.831 0.188
Au 0.103 0.143 0.858
Au 0.021 0.608 0.986
Au 0.030 0.324 0.045
Au 0.728 0.451 0.107
Au 0.314 0.487 0.896
Na has 9 or 10 Au at 2.80–3.35 Å; Tl has 8 or 9 Au at 2.88–3.49 Å; Zn has 5 to 9 Au at 2.54–2.97 Å; Ag has 8 or 9 Au at 2.76–3.14 Å; Hg has 7 or 9 Au at 2.81–3.14 Å; Au–Au contacts of 2.79–3.15 Å.
By those neighbours, the Na polyhedra share corners, edges and faces with one another and form isolated groups; no two Tl share an anion; the Zn polyhedra share corners, edges and faces with one another and form a three-dimensional network; the Ag polyhedra share corners and faces with one another and form isolated groups; the Hg polyhedra share corners with one another and form isolated groups. All the bonds between cations and anions together form a three-dimensional network.
Volume 17.41 Å³/atom. Energy +26.9 meV/atom above DFT's lowest, where the learned potential had +21.7 above its own lowest of these.
On the final k-mesh, 4×3×3, the largest force is 0.078 eV/Å.
It is a metal, with 0.234 states per eV and atom at the Fermi level, whose weight in the atoms' spheres is 38% Au d, 21% Au p, 14% Au s, 7% Zn p and 5% Zn s.
The relaxation and the bands in r²SCAN+rVV10 took 19643 s on 16 CPU cores (AMD EPYC), not counting earlier runs of it.

F3-1, one ordering of polymorph F3, has 60 atoms in the cell that was calculated.
Its relaxation, from the learned potential's structure, with the volume in Å³/atom, the pressure in GPa, the largest force in eV/Å and the energy in meV/atom above the last step's:
16.713 +2.81 0.216 +6.67
16.869 +1.64 0.130 +2.61
16.869 +1.63 0.127 +2.61
17.028 +0.62 0.052 +0.47
17.137 -0.03 0.037 0.00
Relaxed:
P1; a 9.693, b 10.578, c 10.581, α 84.2, β 74.8, γ 79.7
Na 0.949 0.091 0.102
Na 0.553 0.409 0.398
Na 0.887 0.072 0.727
Na 0.223 0.734 0.070
Tl 0.054 0.907 0.900
Tl 0.783 0.256 0.930
Zn 0.284 0.284 0.944
Zn 0.058 0.388 0.385
Zn 0.453 0.122 0.111
Zn 0.221 0.223 0.554
Zn 0.623 0.953 0.278
Zn 0.387 0.049 0.720
Zn 0.783 0.783 0.444
Zn 0.553 0.883 0.887
Zn 0.950 0.619 0.610
Zn 0.728 0.716 0.051
Zn 0.116 0.450 0.775
Zn 0.890 0.553 0.220
Ag 0.447 0.840 0.155
Ag 0.285 0.757 0.425
Ag 0.612 0.427 0.763
Hg 0.120 0.924 0.262
Hg 0.718 0.245 0.569
Hg 0.450 0.592 0.593
Au 0.058 0.651 0.349
Au 0.291 0.013 0.986
Au 0.176 0.474 0.146
Au 0.166 0.192 0.185
Au 0.860 0.307 0.292
Au 0.478 0.370 0.038
Au 0.388 0.574 0.236
Au 0.336 0.026 0.347
Au 0.341 0.307 0.311
Au 0.194 0.973 0.618
Au 0.027 0.143 0.458
Au 0.648 0.201 0.211
Au 0.387 0.320 0.680
Au 0.614 0.681 0.313
Au 0.505 0.141 0.479
Au 0.495 0.859 0.514
Au 0.149 0.699 0.701
Au 0.816 0.033 0.376
Au 0.549 0.150 0.845
Au 0.787 0.518 0.478
Au 0.670 0.968 0.643
Au 0.662 0.688 0.685
Au 0.361 0.802 0.794
Au 0.982 0.865 0.537
Au 0.707 0.975 0.020
Au 0.952 0.353 0.644
Au 0.837 0.807 0.806
Au 0.830 0.526 0.849
Au 0.527 0.637 0.962
Au 0.224 0.488 0.512
Au 0.888 0.814 0.185
Au 0.125 0.184 0.813
Au 0.011 0.633 0.975
Au 0.001 0.358 0.022
Au 0.692 0.473 0.128
Au 0.314 0.532 0.871
Na has 9 or 10 Au at 2.86–3.30 Å; Tl has 9 Au at 2.94–3.24 Å; Zn has 8 or 9 Au at 2.62–3.03 Å; Ag has 6 or 9 Au at 2.80–3.19 Å; Hg has 8 or 9 Au at 2.86–3.15 Å; Au–Au contacts of 2.85–3.14 Å.
By those neighbours, the Na polyhedra share corners and edges with one another and form chains; the Tl polyhedra share edges with one another and form isolated groups; the Zn polyhedra share corners, edges and faces with one another and form sheets; the Ag polyhedra share corners and faces with one another and form isolated groups; the Hg polyhedra share edges with one another and form isolated groups. All the bonds between cations and anions together form a three-dimensional network.

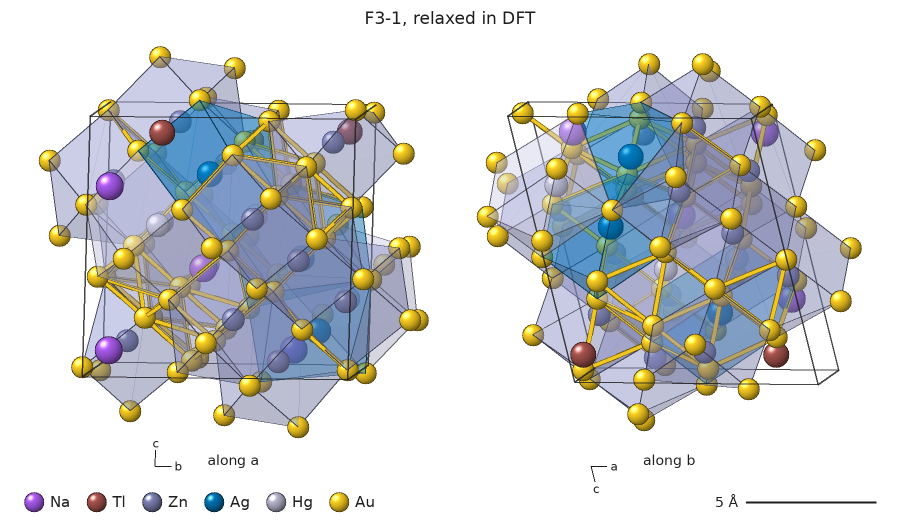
F3-1, relaxed in DFT, seen along a (left) and along b (right), with its conventional cell outlined. Polyhedra are drawn round Zn, Ag and Hg, and the bonds of Na and Tl are left out.

Volume 17.14 Å³/atom. Energy +2.6 meV/atom above DFT's lowest, where the learned potential had +3.0 above its own lowest of these.
On the final k-mesh, 4×3×4, the largest force is 0.066 eV/Å.
It is a metal, with 0.246 states per eV and atom at the Fermi level, whose weight in the atoms' spheres is 39% Au d, 20% Au p, 14% Au s, 7% Zn p and 4% Zn s.
The relaxation and the bands in r²SCAN+rVV10 took 34595 s on 16 CPU cores (AMD EPYC), not counting earlier runs of it.
The density of states per eV and atom, smeared by 0.1 eV, against the energy in eV from the Fermi level. An orbital's share counts only what lies in the atoms' spheres. Energies with no states are left out. Columns: total, Zn d, Ag d, Au p, Au d, Hg d.
-8.0: 3.56 2.25 0.01 0.02 0.29 0.50
-7.8: 4.26 2.84 0.02 0.03 0.28 0.64
-7.6: 2.54 1.83 0.01 0.02 0.14 0.27
-7.4: 0.67 0.33 0.00 0.01 0.08 0.07
-7.2: 0.42 0.08 0.01 0.01 0.10 0.02
-7.0: 0.45 0.07 0.01 0.01 0.14 0.02
-6.8: 0.49 0.07 0.01 0.01 0.18 0.01
-6.6: 0.63 0.08 0.02 0.01 0.27 0.01
-6.4: 0.82 0.08 0.03 0.01 0.41 0.01
-6.2: 1.28 0.10 0.05 0.02 0.72 0.02
-6.0: 1.63 0.10 0.07 0.02 1.01 0.02
-5.8: 1.87 0.10 0.09 0.03 1.24 0.03
-5.6: 1.93 0.09 0.12 0.03 1.29 0.02
-5.4: 1.98 0.08 0.14 0.03 1.33 0.03
-5.2: 1.98 0.07 0.14 0.03 1.35 0.02
-5.0: 1.85 0.06 0.15 0.03 1.28 0.02
-4.8: 1.81 0.05 0.15 0.03 1.28 0.01
-4.6: 1.89 0.04 0.14 0.03 1.37 0.01
-4.4: 1.77 0.04 0.14 0.03 1.31 0.01
-4.2: 1.87 0.04 0.14 0.03 1.42 0.01
-4.0: 1.97 0.04 0.15 0.02 1.52 0.01
-3.8: 1.84 0.03 0.12 0.02 1.44 0.01
-3.6: 1.75 0.03 0.09 0.02 1.42 0.01
-3.4: 1.74 0.03 0.07 0.02 1.45 0.01
-3.2: 1.58 0.02 0.07 0.02 1.32 0.01
-3.0: 1.12 0.01 0.05 0.01 0.92 0.01
-2.8: 0.62 0.01 0.03 0.01 0.48 0.00
-2.6: 0.47 0.00 0.02 0.01 0.33 0.00
-2.4: 0.35 0.00 0.01 0.02 0.21 0.00
-2.2: 0.33 0.00 0.01 0.02 0.17 0.00
-2.0: 0.28 0.00 0.01 0.02 0.13 0.00
-1.8: 0.23 0.00 0.01 0.02 0.10 0.00
-1.6: 0.26 0.00 0.01 0.02 0.10 0.00
-1.4: 0.26 0.00 0.01 0.03 0.09 0.00
-1.2: 0.28 0.00 0.01 0.03 0.09 0.00
-1.0: 0.26 0.00 0.00 0.03 0.08 0.00
-0.8: 0.29 0.00 0.00 0.03 0.09 0.00
-0.6: 0.28 0.00 0.00 0.03 0.08 0.00
-0.4: 0.27 0.00 0.00 0.03 0.07 0.00
-0.2: 0.26 0.00 0.00 0.03 0.07 0.00
0.0: 0.24 0.00 0.00 0.03 0.06 0.00
0.2: 0.25 0.00 0.00 0.03 0.06 0.00
0.4: 0.23 0.00 0.00 0.03 0.05 0.00
0.6: 0.25 0.00 0.00 0.03 0.05 0.00
0.8: 0.24 0.00 0.00 0.03 0.05 0.00
1.0: 0.25 0.00 0.00 0.03 0.05 0.00
1.2: 0.27 0.00 0.00 0.04 0.05 0.00
1.4: 0.27 0.00 0.00 0.04 0.05 0.00
1.6: 0.29 0.00 0.00 0.04 0.06 0.00
1.8: 0.29 0.01 0.00 0.04 0.05 0.00
2.0: 0.28 0.00 0.00 0.04 0.05 0.00
2.2: 0.25 0.00 0.00 0.03 0.04 0.00
2.4: 0.27 0.00 0.00 0.04 0.05 0.00
2.6: 0.30 0.01 0.00 0.04 0.05 0.00
2.8: 0.28 0.00 0.00 0.04 0.05 0.00
3.0: 0.28 0.00 0.00 0.04 0.04 0.00
3.2: 0.31 0.01 0.00 0.04 0.05 0.00
3.4: 0.29 0.00 0.00 0.04 0.04 0.00
3.6: 0.29 0.00 0.00 0.04 0.04 0.00
3.8: 0.31 0.00 0.00 0.04 0.04 0.00
4.0: 0.32 0.01 0.00 0.04 0.04 0.00
4.2: 0.31 0.01 0.00 0.04 0.04 0.00
4.4: 0.30 0.00 0.00 0.04 0.04 0.00
4.6: 0.33 0.01 0.00 0.04 0.04 0.00
4.8: 0.32 0.01 0.00 0.04 0.04 0.00
5.0: 0.33 0.01 0.00 0.05 0.04 0.00
5.2: 0.35 0.01 0.00 0.05 0.04 0.00
5.4: 0.31 0.01 0.00 0.04 0.04 0.00
5.6: 0.32 0.01 0.00 0.05 0.04 0.00
5.8: 0.32 0.01 0.00 0.05 0.04 0.00
6.0: 0.31 0.01 0.00 0.05 0.03 0.00
6.2: 0.33 0.01 0.00 0.05 0.04 0.00
6.4: 0.34 0.01 0.00 0.05 0.04 0.00
6.6: 0.36 0.01 0.00 0.06 0.04 0.00

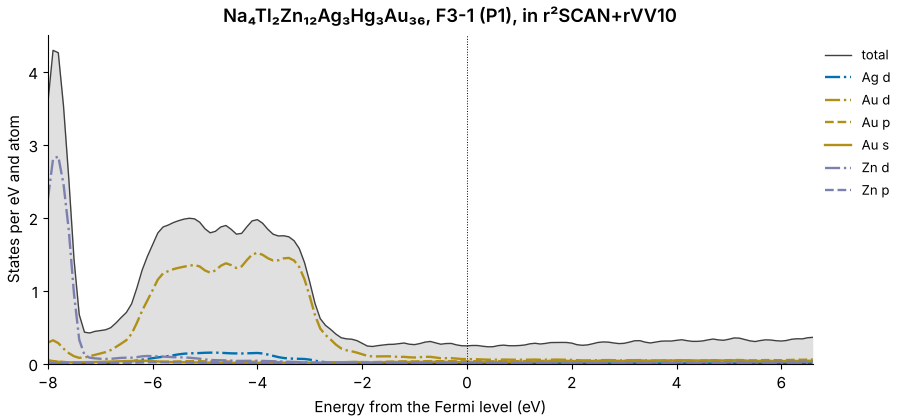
Density of states of F3-1, smeared by 0.1 eV. It is a metal. No bands along a path were calculated for this cell of 60 atoms.

F3-106, an ordering of polymorph F3, has 60 atoms in the cell that was calculated.
Its relaxation, from the learned potential's structure, with the volume in Å³/atom, the pressure in GPa, the largest force in eV/Å and the energy in meV/atom above the last step's:
16.793 +2.57 1.431 +67.27
16.791 +1.92 0.989 +32.99
16.821 +1.70 0.584 +12.20
16.821 +1.66 0.586 +12.20
16.981 +0.72 0.238 +2.30
17.103 +0.22 0.058 +0.20
17.145 -0.01 0.040 +0.07
17.163 +0.01 0.025 0.00
The relaxation didn't finish. Its last structure:
P1; a 9.700, b 10.560, c 10.599, α 84.4, β 74.8, γ 79.9
Na 0.552 0.412 0.398
Na 0.455 0.588 0.599
Na 0.059 0.905 0.903
Na 0.782 0.263 0.931
Tl 0.284 0.750 0.422
Tl 0.892 0.074 0.734
Zn 0.283 0.286 0.946
Zn 0.057 0.383 0.386
Zn 0.454 0.119 0.112
Zn 0.222 0.217 0.556
Zn 0.615 0.954 0.281
Zn 0.384 0.046 0.724
Zn 0.779 0.782 0.445
Zn 0.558 0.884 0.881
Zn 0.951 0.617 0.611
Zn 0.731 0.716 0.047
Zn 0.119 0.448 0.776
Zn 0.889 0.550 0.220
Ag 0.451 0.845 0.147
Ag 0.113 0.932 0.260
Ag 0.615 0.430 0.769
Hg 0.948 0.096 0.095
Hg 0.712 0.255 0.570
Hg 0.220 0.743 0.074
Au 0.044 0.652 0.350
Au 0.290 0.012 0.985
Au 0.177 0.474 0.150
Au 0.167 0.193 0.182
Au 0.856 0.308 0.296
Au 0.483 0.363 0.038
Au 0.401 0.568 0.226
Au 0.331 0.028 0.347
Au 0.342 0.308 0.312
Au 0.197 0.966 0.623
Au 0.030 0.136 0.453
Au 0.648 0.202 0.208
Au 0.389 0.318 0.684
Au 0.623 0.685 0.308
Au 0.505 0.141 0.479
Au 0.497 0.855 0.519
Au 0.148 0.696 0.706
Au 0.813 0.033 0.373
Au 0.548 0.153 0.853
Au 0.785 0.519 0.482
Au 0.669 0.975 0.642
Au 0.666 0.691 0.687
Au 0.359 0.798 0.792
Au 0.979 0.864 0.533
Au 0.712 0.977 0.021
Au 0.951 0.352 0.649
Au 0.845 0.807 0.807
Au 0.833 0.526 0.852
Au 0.529 0.637 0.957
Au 0.218 0.479 0.517
Au 0.886 0.821 0.182
Au 0.123 0.184 0.819
Au 0.013 0.639 0.978
Au 0.998 0.364 0.021
Au 0.695 0.469 0.123
Au 0.316 0.529 0.871
Na has 9 or 10 Au at 2.85–3.25 Å; Tl has 9 Au at 2.84–3.25 Å; Zn has 8 or 9 Au at 2.63–2.98 Å; Ag has 6 to 9 Au at 2.86–3.20 Å; Hg has 9 Au at 2.89–3.21 Å; Au–Au contacts of 2.82–3.12 Å.
By those neighbours, the Na polyhedra share edges and faces with one another and form chains; the Tl polyhedra share edges with one another and form isolated groups; the Zn polyhedra share corners, edges and faces with one another and form sheets; the Ag polyhedra share corners and edges with one another and form isolated groups; the Hg polyhedra share edges with one another and form isolated groups. All the bonds between cations and anions together form a three-dimensional network.

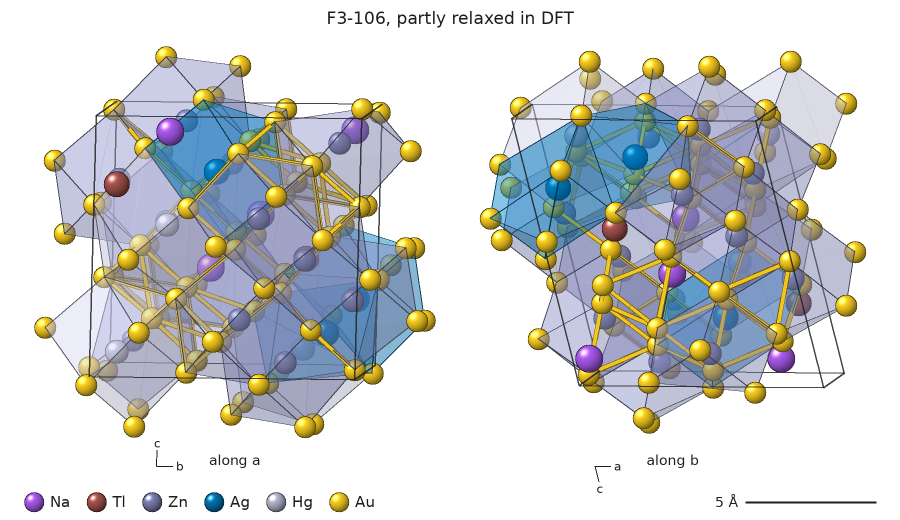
F3-106, partly relaxed in DFT, seen along a (left) and along b (right), with its conventional cell outlined. Polyhedra are drawn round Zn, Ag and Hg, and the bonds of Na and Tl are left out.

Volume 17.16 Å³/atom. Energy +5.6 meV/atom above DFT's lowest, where the learned potential had +4.7 above its own lowest of these.
On the final k-mesh, 4×4×3, the largest force is 0.083 eV/Å.
It is a metal, with 0.243 states per eV and atom at the Fermi level, whose weight in the atoms' spheres is 39% Au d, 20% Au p, 14% Au s, 7% Zn p and 4% Zn s.
The relaxation and the bands in r²SCAN+rVV10 took 25606 s on 16 CPU cores (AMD EPYC), not counting earlier runs of it.
The density of states per eV and atom, smeared by 0.1 eV, against the energy in eV from the Fermi level. An orbital's share counts only what lies in the atoms' spheres. Energies with no states are left out. Columns: total, Au p, Au d, Zn d, Hg d, Ag d.
-8.0: 3.48 0.02 0.28 2.25 0.44 0.01
-7.8: 4.32 0.03 0.29 2.86 0.67 0.02
-7.6: 2.64 0.02 0.15 1.85 0.33 0.01
-7.4: 0.68 0.01 0.08 0.32 0.07 0.00
-7.2: 0.39 0.01 0.09 0.08 0.02 0.01
-7.0: 0.42 0.01 0.12 0.06 0.02 0.01
-6.8: 0.57 0.01 0.21 0.07 0.02 0.01
-6.6: 0.62 0.01 0.26 0.08 0.01 0.02
-6.4: 0.77 0.01 0.38 0.08 0.01 0.03
-6.2: 1.29 0.02 0.73 0.10 0.02 0.06
-6.0: 1.61 0.02 0.99 0.10 0.02 0.08
-5.8: 1.89 0.02 1.24 0.10 0.02 0.10
-5.6: 1.95 0.03 1.30 0.09 0.02 0.12
-5.4: 1.99 0.03 1.33 0.08 0.02 0.14
-5.2: 1.97 0.03 1.33 0.07 0.02 0.14
-5.0: 1.86 0.03 1.28 0.06 0.02 0.15
-4.8: 1.84 0.03 1.29 0.05 0.02 0.16
-4.6: 1.89 0.03 1.37 0.04 0.01 0.14
-4.4: 1.78 0.03 1.31 0.04 0.01 0.15
-4.2: 1.91 0.03 1.43 0.04 0.02 0.16
-4.0: 2.02 0.03 1.55 0.04 0.02 0.15
-3.8: 1.86 0.02 1.47 0.03 0.01 0.11
-3.6: 1.70 0.02 1.39 0.03 0.01 0.07
-3.4: 1.71 0.02 1.43 0.02 0.01 0.06
-3.2: 1.58 0.02 1.34 0.02 0.01 0.06
-3.0: 1.12 0.01 0.93 0.01 0.01 0.05
-2.8: 0.61 0.01 0.48 0.01 0.00 0.02
-2.6: 0.46 0.01 0.33 0.00 0.00 0.01
-2.4: 0.35 0.02 0.20 0.00 0.00 0.01
-2.2: 0.32 0.02 0.17 0.00 0.00 0.01
-2.0: 0.28 0.02 0.13 0.00 0.00 0.01
-1.8: 0.24 0.02 0.10 0.00 0.00 0.01
-1.6: 0.26 0.02 0.10 0.00 0.00 0.01
-1.4: 0.27 0.03 0.10 0.00 0.00 0.01
-1.2: 0.26 0.03 0.09 0.00 0.00 0.00
-1.0: 0.28 0.03 0.09 0.00 0.00 0.01
-0.8: 0.29 0.03 0.09 0.00 0.00 0.01
-0.6: 0.28 0.03 0.08 0.00 0.00 0.00
-0.4: 0.28 0.03 0.07 0.00 0.00 0.00
-0.2: 0.26 0.03 0.07 0.00 0.00 0.00
0.0: 0.24 0.03 0.06 0.00 0.00 0.00
0.2: 0.25 0.03 0.06 0.00 0.00 0.00
0.4: 0.23 0.03 0.05 0.00 0.00 0.00
0.6: 0.24 0.03 0.05 0.00 0.00 0.00
0.8: 0.24 0.03 0.05 0.00 0.00 0.00
1.0: 0.26 0.03 0.05 0.00 0.00 0.00
1.2: 0.27 0.04 0.06 0.00 0.00 0.00
1.4: 0.26 0.03 0.05 0.00 0.00 0.00
1.6: 0.28 0.04 0.05 0.00 0.00 0.00
1.8: 0.28 0.04 0.05 0.01 0.00 0.00
2.0: 0.26 0.03 0.05 0.00 0.00 0.00
2.2: 0.30 0.04 0.05 0.01 0.00 0.00
2.4: 0.27 0.04 0.05 0.00 0.00 0.00
2.6: 0.28 0.04 0.05 0.00 0.00 0.00
2.8: 0.27 0.04 0.04 0.00 0.00 0.00
3.0: 0.30 0.04 0.05 0.00 0.00 0.00
3.2: 0.30 0.04 0.05 0.00 0.00 0.00
3.4: 0.30 0.04 0.04 0.00 0.00 0.00
3.6: 0.31 0.04 0.04 0.01 0.00 0.00
3.8: 0.31 0.04 0.04 0.00 0.00 0.00
4.0: 0.31 0.04 0.04 0.00 0.00 0.00
4.2: 0.34 0.05 0.05 0.01 0.00 0.00
4.4: 0.30 0.04 0.04 0.00 0.00 0.00
4.6: 0.32 0.04 0.04 0.01 0.00 0.00
4.8: 0.31 0.04 0.04 0.01 0.00 0.00
5.0: 0.36 0.05 0.04 0.01 0.00 0.00
5.2: 0.31 0.04 0.04 0.01 0.00 0.00
5.4: 0.34 0.05 0.04 0.01 0.00 0.00
5.6: 0.32 0.05 0.04 0.01 0.00 0.00
5.8: 0.31 0.04 0.04 0.01 0.00 0.00
6.0: 0.33 0.05 0.04 0.01 0.00 0.00
6.2: 0.32 0.05 0.04 0.01 0.00 0.00
6.4: 0.33 0.05 0.04 0.01 0.00 0.00
6.6: 0.36 0.06 0.04 0.01 0.00 0.00

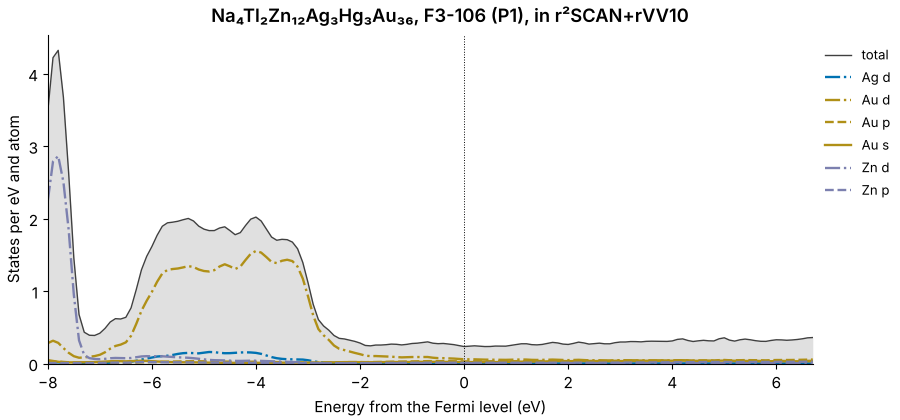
Density of states of F3-106, smeared by 0.1 eV. It is a metal. No bands along a path were calculated for this cell of 60 atoms.

F3-298, an ordering of polymorph F3, has 60 atoms in the cell that was calculated.
Its relaxation, from the learned potential's structure, with the volume in Å³/atom, the pressure in GPa, the largest force in eV/Å and the energy in meV/atom above the last step's:
16.793 +2.58 1.359 +66.89
16.796 +1.97 1.006 +34.93
16.817 +1.74 0.694 +17.15
16.943 +1.01 0.328 +4.37
17.099 +0.38 0.196 +1.06
17.099 +0.42 0.196 +1.06
17.161 +0.07 0.034 +0.04
17.178 -0.02 0.046 -0.02
17.239 -0.03 0.224 +1.35
17.193 -0.07 0.018 0.00
The relaxation didn't finish. Its last structure:
P1; a 9.702, b 10.579, c 10.584, α 84.3, β 75.2, γ 79.6
Na 0.285 0.755 0.423
Na 0.723 0.242 0.564
Na 0.619 0.426 0.764
Na 0.784 0.265 0.931
Tl 0.557 0.419 0.401
Tl 0.890 0.078 0.733
Zn 0.286 0.281 0.944
Zn 0.053 0.381 0.390
Zn 0.451 0.114 0.110
Zn 0.219 0.213 0.555
Zn 0.613 0.951 0.281
Zn 0.386 0.050 0.720
Zn 0.782 0.784 0.442
Zn 0.560 0.883 0.881
Zn 0.950 0.618 0.609
Zn 0.729 0.716 0.046
Zn 0.118 0.450 0.778
Zn 0.891 0.549 0.218
Ag 0.447 0.845 0.149
Ag 0.113 0.930 0.263
Ag 0.060 0.906 0.900
Hg 0.950 0.089 0.090
Hg 0.437 0.599 0.613
Hg 0.223 0.742 0.078
Au 0.054 0.655 0.349
Au 0.287 0.012 0.983
Au 0.177 0.472 0.155
Au 0.168 0.192 0.181
Au 0.862 0.300 0.288
Au 0.482 0.359 0.040
Au 0.399 0.572 0.227
Au 0.330 0.023 0.350
Au 0.340 0.306 0.316
Au 0.195 0.964 0.622
Au 0.029 0.134 0.451
Au 0.647 0.196 0.204
Au 0.382 0.313 0.685
Au 0.625 0.692 0.304
Au 0.505 0.138 0.477
Au 0.496 0.856 0.518
Au 0.141 0.701 0.708
Au 0.813 0.032 0.371
Au 0.551 0.152 0.849
Au 0.792 0.519 0.480
Au 0.671 0.976 0.640
Au 0.665 0.694 0.686
Au 0.356 0.807 0.798
Au 0.982 0.862 0.531
Au 0.710 0.977 0.022
Au 0.953 0.354 0.650
Au 0.845 0.810 0.808
Au 0.837 0.532 0.852
Au 0.528 0.636 0.957
Au 0.215 0.487 0.517
Au 0.889 0.821 0.181
Au 0.118 0.184 0.820
Au 0.014 0.645 0.981
Au 0.001 0.366 0.020
Au 0.697 0.469 0.118
Au 0.312 0.527 0.881
Na has 9 Au at 2.84–3.25 Å; Tl has 9 or 10 Au at 2.89–3.29 Å; Zn has 8 or 9 Au at 2.64–3.01 Å; Ag has 6 to 9 Au at 2.84–3.29 Å; Hg has 8 or 9 Au at 2.84–3.35 Å; Au–Au contacts of 2.84–3.14 Å.
By those neighbours, the Na polyhedra share edges and faces with one another and form isolated groups; no two Tl share an anion; the Zn polyhedra share corners, edges and faces with one another and form sheets; the Ag polyhedra share corners and edges with one another and form chains; the Hg polyhedra share edges with one another and form isolated groups. All the bonds between cations and anions together form a three-dimensional network.

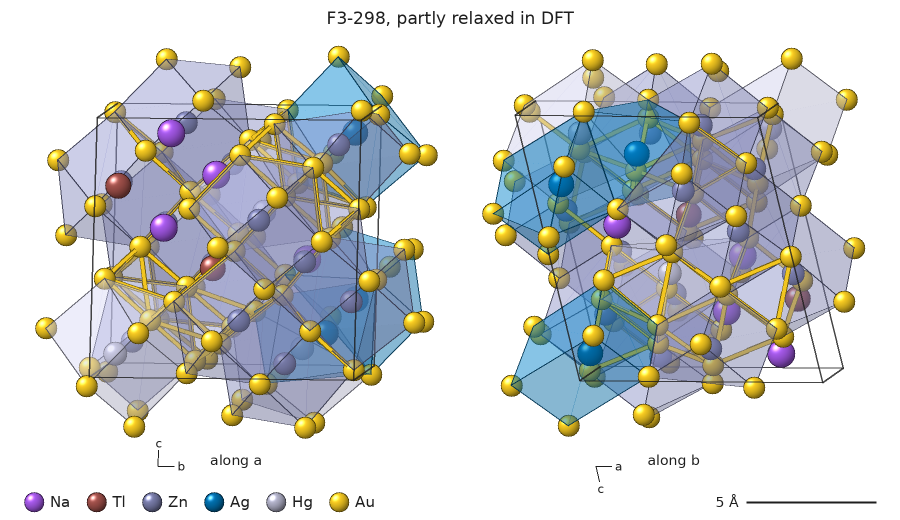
F3-298, partly relaxed in DFT, seen along a (left) and along b (right), with its conventional cell outlined. Polyhedra are drawn round Zn, Ag and Hg, and the bonds of Na and Tl are left out.

Volume 17.19 Å³/atom. Energy +8.4 meV/atom above DFT's lowest, where the learned potential had +6.9 above its own lowest of these.
On the final k-mesh, 4×4×3, the largest force is 0.086 eV/Å.
It is a metal, with 0.246 states per eV and atom at the Fermi level, whose weight in the atoms' spheres is 39% Au d, 20% Au p, 13% Au s, 7% Zn p and 4% Zn s.
The relaxation and the bands in r²SCAN+rVV10 took 31496 s on 16 CPU cores (AMD EPYC), not counting earlier runs of it.
The density of states per eV and atom, smeared by 0.1 eV, against the energy in eV from the Fermi level. An orbital's share counts only what lies in the atoms' spheres. Energies with no states are left out. Columns: total, Au p, Au d, Zn d, Hg d, Ag d.
-8.0: 3.58 0.02 0.28 2.24 0.53 0.02
-7.8: 4.20 0.03 0.28 2.86 0.57 0.01
-7.6: 2.52 0.02 0.14 1.84 0.25 0.01
-7.4: 0.67 0.01 0.08 0.33 0.05 0.00
-7.2: 0.43 0.01 0.10 0.08 0.02 0.01
-7.0: 0.40 0.01 0.12 0.06 0.01 0.01
-6.8: 0.51 0.01 0.19 0.07 0.01 0.01
-6.6: 0.63 0.01 0.27 0.08 0.01 0.02
-6.4: 0.76 0.01 0.38 0.08 0.01 0.03
-6.2: 1.26 0.02 0.71 0.10 0.02 0.05
-6.0: 1.63 0.02 1.00 0.10 0.02 0.09
-5.8: 1.92 0.02 1.26 0.10 0.03 0.11
-5.6: 1.90 0.03 1.27 0.09 0.02 0.11
-5.4: 1.97 0.03 1.33 0.08 0.03 0.13
-5.2: 2.00 0.03 1.36 0.07 0.02 0.14
-5.0: 1.88 0.03 1.30 0.06 0.02 0.15
-4.8: 1.82 0.03 1.27 0.05 0.02 0.16
-4.6: 1.82 0.03 1.32 0.04 0.01 0.14
-4.4: 1.77 0.03 1.30 0.04 0.01 0.15
-4.2: 1.94 0.03 1.45 0.04 0.02 0.16
-4.0: 2.02 0.03 1.55 0.04 0.02 0.15
-3.8: 1.88 0.02 1.48 0.03 0.01 0.12
-3.6: 1.76 0.02 1.43 0.03 0.01 0.08
-3.4: 1.74 0.02 1.45 0.03 0.01 0.07
-3.2: 1.59 0.02 1.34 0.02 0.01 0.06
-3.0: 1.08 0.01 0.90 0.01 0.01 0.05
-2.8: 0.60 0.01 0.47 0.01 0.00 0.02
-2.6: 0.47 0.01 0.33 0.00 0.00 0.01
-2.4: 0.35 0.02 0.20 0.00 0.00 0.01
-2.2: 0.34 0.02 0.17 0.00 0.00 0.01
-2.0: 0.28 0.02 0.13 0.00 0.00 0.01
-1.8: 0.23 0.02 0.10 0.00 0.00 0.01
-1.6: 0.26 0.02 0.10 0.00 0.00 0.01
-1.4: 0.27 0.03 0.09 0.00 0.00 0.01
-1.2: 0.25 0.03 0.08 0.00 0.00 0.00
-1.0: 0.28 0.03 0.09 0.00 0.00 0.01
-0.8: 0.30 0.03 0.10 0.00 0.00 0.01
-0.6: 0.29 0.03 0.08 0.00 0.00 0.00
-0.4: 0.27 0.03 0.07 0.00 0.00 0.00
-0.2: 0.25 0.03 0.07 0.00 0.00 0.00
0.0: 0.25 0.03 0.06 0.00 0.00 0.00
0.2: 0.24 0.03 0.06 0.00 0.00 0.00
0.4: 0.24 0.03 0.05 0.00 0.00 0.00
0.6: 0.24 0.03 0.05 0.00 0.00 0.00
0.8: 0.24 0.03 0.05 0.00 0.00 0.00
1.0: 0.26 0.03 0.05 0.00 0.00 0.00
1.2: 0.27 0.04 0.06 0.00 0.00 0.00
1.4: 0.27 0.04 0.05 0.00 0.00 0.00
1.6: 0.28 0.03 0.05 0.00 0.00 0.00
1.8: 0.28 0.04 0.05 0.00 0.00 0.00
2.0: 0.30 0.04 0.05 0.01 0.00 0.00
2.2: 0.27 0.03 0.05 0.00 0.00 0.00
2.4: 0.29 0.04 0.05 0.01 0.00 0.00
2.6: 0.28 0.04 0.05 0.00 0.00 0.00
2.8: 0.29 0.04 0.05 0.00 0.00 0.00
3.0: 0.29 0.04 0.05 0.00 0.00 0.00
3.2: 0.30 0.04 0.05 0.00 0.00 0.00
3.4: 0.30 0.04 0.04 0.00 0.00 0.00
3.6: 0.30 0.04 0.04 0.00 0.00 0.00
3.8: 0.31 0.04 0.04 0.00 0.00 0.00
4.0: 0.32 0.04 0.04 0.01 0.00 0.00
4.2: 0.32 0.04 0.04 0.01 0.00 0.00
4.4: 0.32 0.04 0.04 0.00 0.00 0.00
4.6: 0.32 0.04 0.04 0.00 0.00 0.00
4.8: 0.33 0.04 0.04 0.01 0.00 0.00
5.0: 0.34 0.05 0.04 0.01 0.00 0.00
5.2: 0.32 0.05 0.04 0.01 0.00 0.00
5.4: 0.32 0.05 0.04 0.01 0.00 0.00
5.6: 0.31 0.04 0.04 0.01 0.00 0.00
5.8: 0.32 0.05 0.04 0.01 0.00 0.00
6.0: 0.33 0.05 0.04 0.01 0.00 0.00
6.2: 0.34 0.05 0.04 0.01 0.00 0.00
6.4: 0.35 0.05 0.04 0.01 0.00 0.00
6.6: 0.35 0.06 0.04 0.01 0.00 0.00

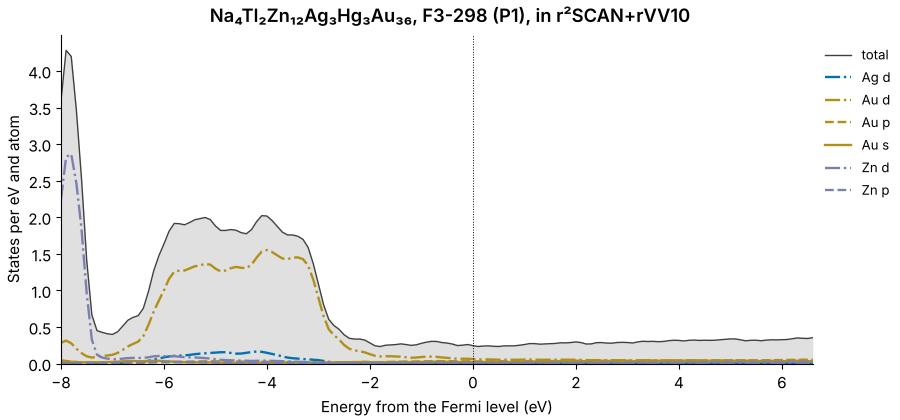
Density of states of F3-298, smeared by 0.1 eV. It is a metal. No bands along a path were calculated for this cell of 60 atoms.

F3-459, an ordering of polymorph F3, has 60 atoms in the cell that was calculated.
Relaxed:
P1; a 9.693, b 10.572, c 10.607, α 84.3, β 74.9, γ 79.7
Na 0.722 0.244 0.568
Na 0.451 0.597 0.596
Na 0.617 0.429 0.762
Na 0.222 0.735 0.068
Tl 0.105 0.925 0.268
Tl 0.884 0.080 0.744
Zn 0.286 0.290 0.941
Zn 0.054 0.384 0.390
Zn 0.449 0.124 0.111
Zn 0.222 0.215 0.553
Zn 0.619 0.954 0.284
Zn 0.391 0.049 0.715
Zn 0.781 0.783 0.444
Zn 0.557 0.882 0.883
Zn 0.951 0.613 0.610
Zn 0.729 0.711 0.048
Zn 0.122 0.451 0.774
Zn 0.895 0.551 0.218
Ag 0.279 0.757 0.433
Ag 0.068 0.900 0.895
Ag 0.775 0.271 0.932
Hg 0.950 0.090 0.075
Hg 0.444 0.838 0.155
Hg 0.560 0.408 0.405
Au 0.055 0.647 0.350
Au 0.291 0.015 0.976
Au 0.178 0.472 0.146
Au 0.165 0.195 0.178
Au 0.864 0.304 0.289
Au 0.480 0.371 0.039
Au 0.386 0.572 0.243
Au 0.334 0.026 0.351
Au 0.339 0.306 0.313
Au 0.194 0.965 0.621
Au 0.026 0.140 0.458
Au 0.652 0.199 0.200
Au 0.388 0.318 0.681
Au 0.618 0.681 0.315
Au 0.508 0.143 0.476
Au 0.496 0.858 0.518
Au 0.148 0.696 0.704
Au 0.808 0.039 0.377
Au 0.549 0.154 0.851
Au 0.786 0.519 0.482
Au 0.673 0.975 0.643
Au 0.667 0.696 0.688
Au 0.362 0.800 0.791
Au 0.975 0.858 0.545
Au 0.707 0.981 0.024
Au 0.955 0.352 0.649
Au 0.844 0.808 0.817
Au 0.834 0.527 0.851
Au 0.527 0.634 0.958
Au 0.224 0.488 0.515
Au 0.881 0.813 0.181
Au 0.126 0.183 0.813
Au 0.013 0.641 0.977
Au 0.998 0.363 0.015
Au 0.693 0.471 0.127
Au 0.315 0.534 0.871
Na has 9 Au at 2.82–3.20 Å; Tl has 8 or 9 Au at 2.90–3.30 Å; Zn has 8 or 9 Au at 2.60–3.02 Å; Ag has 8 or 9 Au at 2.82–3.31 Å (uncounted ones from 3.39); Hg has 6 to 10 Au at 2.89–3.21 Å; Au–Au contacts of 2.84–3.15 Å.
By those neighbours, the Na polyhedra share edges and faces with one another and form isolated groups; the Tl polyhedra share edges with one another and form isolated groups; the Zn polyhedra share corners, edges and faces with one another and form sheets; the Ag polyhedra share corners and edges with one another and form isolated groups; the Hg polyhedra share corners and edges with one another and form sheets. All the bonds between cations and anions together form a three-dimensional network.
Volume 17.18 Å³/atom. Energy +11.2 meV/atom above DFT's lowest, where the learned potential had +9.9 above its own lowest of these.
On the final k-mesh, 4×3×4, the largest force is 0.080 eV/Å.
It is a metal, with 0.249 states per eV and atom at the Fermi level, whose weight in the atoms' spheres is 39% Au d, 20% Au p, 14% Au s, 7% Zn p and 4% Zn s.
The relaxation and the bands in r²SCAN+rVV10 took 23220 s on 16 CPU cores (AMD EPYC), not counting earlier runs of it.

F3-546, an ordering of polymorph F3, has 60 atoms in the cell that was calculated.
Relaxed:
P1; a 9.724, b 10.558, c 10.592, α 84.5, β 79.2, γ 75.7
Na 0.049 0.907 0.905
Na 0.712 0.565 0.240
Na 0.384 0.233 0.573
Na 0.768 0.930 0.267
Tl 0.121 0.252 0.913
Tl 0.921 0.103 0.102
Zn 0.721 0.049 0.716
Zn 0.944 0.613 0.615
Zn 0.554 0.885 0.880
Zn 0.781 0.448 0.781
Zn 0.429 0.634 0.602
Zn 0.381 0.720 0.052
Zn 0.610 0.275 0.958
Zn 0.215 0.558 0.220
Zn 0.054 0.394 0.385
Zn 0.280 0.951 0.277
Zn 0.888 0.222 0.553
Zn 0.105 0.781 0.447
Ag 0.558 0.842 0.155
Ag 0.457 0.116 0.120
Ag 0.223 0.058 0.727
Hg 0.876 0.737 0.073
Hg 0.286 0.443 0.743
Hg 0.534 0.429 0.436
Au 0.939 0.653 0.345
Au 0.722 0.006 0.975
Au 0.820 0.853 0.524
Au 0.840 0.804 0.797
Au 0.143 0.713 0.694
Au 0.520 0.960 0.637
Au 0.606 0.759 0.428
Au 0.663 0.646 0.968
Au 0.653 0.683 0.685
Au 0.802 0.381 0.029
Au 0.979 0.538 0.862
Au 0.350 0.796 0.807
Au 0.620 0.311 0.686
Au 0.384 0.688 0.317
Au 0.494 0.521 0.848
Au 0.495 0.483 0.133
Au 0.859 0.299 0.312
Au 0.181 0.632 0.973
Au 0.451 0.144 0.843
Au 0.214 0.524 0.483
Au 0.323 0.361 0.015
Au 0.333 0.317 0.309
Au 0.632 0.232 0.228
Au 0.020 0.460 0.137
Au 0.293 0.974 0.017
Au 0.052 0.352 0.645
Au 0.157 0.189 0.192
Au 0.170 0.148 0.469
Au 0.476 0.037 0.375
Au 0.784 0.483 0.513
Au 0.112 0.817 0.183
Au 0.878 0.185 0.812
Au 0.992 0.018 0.362
Au 0.003 0.979 0.637
Au 0.306 0.875 0.524
Au 0.690 0.129 0.475
Na has 9 Au at 2.84–3.26 Å; Tl has 8 or 9 Au at 2.91–3.26 Å; Zn has 8 or 9 Au at 2.60–3.12 Å; Ag has 6 to 9 Au at 2.78–3.27 Å; Hg has 8 or 9 Au at 2.81–3.34 Å; Au–Au contacts of 2.79–3.15 Å.
By those neighbours, the Na polyhedra share edges with one another and form isolated groups; the Tl polyhedra share faces with one another and form isolated groups; the Zn polyhedra share corners, edges and faces with one another and form a three-dimensional network; the Ag polyhedra share corners, edges and faces with one another and form isolated groups; the Hg polyhedra share edges with one another and form isolated groups. All the bonds between cations and anions together form a three-dimensional network.
Volume 17.23 Å³/atom. Energy +13.2 meV/atom above DFT's lowest, where the learned potential had +13.2 above its own lowest of these.
On the final k-mesh, 4×4×3, the largest force is 0.064 eV/Å.
It is a metal, with 0.247 states per eV and atom at the Fermi level, whose weight in the atoms' spheres is 39% Au d, 20% Au p, 14% Au s, 7% Zn p and 4% Zn s.
The relaxation and the bands in r²SCAN+rVV10 took 23047 s on 16 CPU cores (AMD EPYC), not counting earlier runs of it.
